# Thermoelectric transport: Sr4Cu8Si5Se3O24, polymorph S12

The bands are VASP's, in r²SCAN, with a Hubbard U where the polymorph has one.

The nominal charges in Sr4Cu8Si5Se3O24 are Sr +2, Cu +1, Si +4, Se +4 and O -2.

## Thermoelectric transport in Sr4Cu8Si5Se3O24 (S12)

The values are those of state S12, which stands for the polymorph. The bands, and any rates of scattering, are those of the calculation of the carriers.

### From the bands alone

The Seebeck coefficient S is the mean entropy that a carrier takes with it, over its charge. It depends on how the time between collisions changes with energy, and not on its size, so with few carriers, all of one kind, the bands nearly settle it. Rigid bands are filled to each doping. Two simple models show how much it hangs on the scattering: one time for all carriers, and a rate in proportion to the density of states, as sound waves give. σ/τ is the conductivity for each second of that one time. A mean S is tr(σS)/tr σ, in which each direction counts by its conductivity, so off-diagonal terms can put it outside the three entries shown. The second model's rate can turn the sign of S, which is that model's doing and no prediction. Where heat excites about as many carriers as the doping gives, electrons and holes cancel in S, which then hangs on the gap and on the ratio of their times.

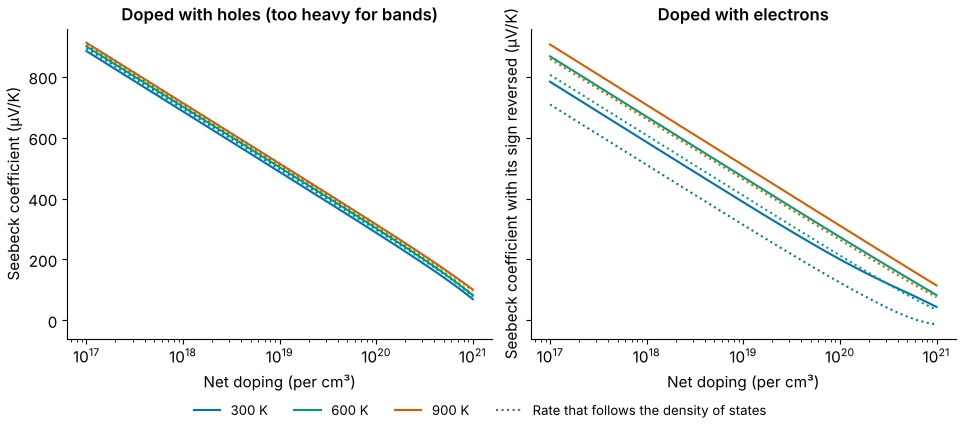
The Seebeck coefficient of Sr4Cu8Si5Se3O24 (S12) from its bands alone, for grains side by side. Solid lines give every carrier the same time between collisions, and dotted ones a rate of scattering in proportion to the density of states. Where the carriers are too heavy for bands, the values are only formal.

With holes, which are too heavy for band transport, so that these are formal values, BoltzTraP2's sums give the following, with S in μV/K:

| T (K) | Net doping per cm³ | Fermi level into the band (eV) | S xx | S yy | S zz | Mean S | Mean S in the second model | σ/τ (S/(m s)) |
| --- | --- | --- | --- | --- | --- | --- | --- | --- |
| 300 | 10¹⁷ | −0.222 | +888 | +860 | +852 | +884 | +893 | 3.52×10¹⁴ |
| 300 | 3×10¹⁷ | −0.194 | +794 | +765 | +757 | +790 | +799 | 1.05×10¹⁵ |
| 300 | 10¹⁸ | −0.162 | +690 | +661 | +654 | +686 | +695 | 3.52×10¹⁵ |
| 300 | 3×10¹⁸ | −0.134 | +595 | +566 | +559 | +591 | +600 | 1.05×10¹⁶ |
| 300 | 10¹⁹ | −0.103 | +491 | +463 | +455 | +487 | +496 | 3.51×10¹⁶ |
| 300 | 3×10¹⁹ | −0.074 | +396 | +368 | +361 | +392 | +402 | 1.05×10¹⁷ |
| 300 | 10²⁰ | −0.041 | +291 | +264 | +257 | +287 | +297 | 3.46×10¹⁷ |
| 300 | 3×10²⁰ | −0.008 | +192 | +169 | +162 | +189 | +200 | 1.00×10¹⁸ |
| 300 | 10²¹ | +0.043 | +70 | +71 | +69 | +69 | +78 | 2.82×10¹⁸ |
| 600 | 10¹⁷ | −0.478 | +899 | +908 | +924 | +900 | +904 | 2.44×10¹⁴ |
| 600 | 3×10¹⁷ | −0.422 | +805 | +814 | +830 | +805 | +809 | 7.32×10¹⁴ |
| 600 | 10¹⁸ | −0.359 | +701 | +710 | +726 | +701 | +706 | 2.44×10¹⁵ |
| 600 | 3×10¹⁸ | −0.303 | +606 | +615 | +631 | +607 | +611 | 7.31×10¹⁵ |
| 600 | 10¹⁹ | −0.240 | +502 | +512 | +528 | +503 | +507 | 2.43×10¹⁶ |
| 600 | 3×10¹⁹ | −0.183 | +407 | +417 | +433 | +408 | +412 | 7.27×10¹⁶ |
| 600 | 10²⁰ | −0.119 | +302 | +313 | +330 | +302 | +307 | 2.39×10¹⁷ |
| 600 | 3×10²⁰ | −0.057 | +202 | +218 | +239 | +203 | +207 | 6.82×10¹⁷ |
| 600 | 10²¹ | +0.027 | +79 | +113 | +150 | +82 | +84 | 1.84×10¹⁸ |
| 900 | 10¹⁷ | −0.747 | +908 | +945 | +990 | +912 | +911 | 1.70×10¹⁴ |
| 900 | 3×10¹⁷ | −0.662 | +813 | +851 | +895 | +817 | +817 | 5.11×10¹⁴ |
| 900 | 10¹⁸ | −0.569 | +709 | +747 | +791 | +713 | +713 | 1.70×10¹⁵ |
| 900 | 3×10¹⁸ | −0.484 | +615 | +652 | +697 | +619 | +618 | 5.11×10¹⁵ |
| 900 | 10¹⁹ | −0.390 | +511 | +548 | +593 | +515 | +514 | 1.70×10¹⁶ |
| 900 | 3×10¹⁹ | −0.304 | +416 | +454 | +499 | +420 | +419 | 5.08×10¹⁶ |
| 900 | 10²⁰ | −0.209 | +310 | +350 | +396 | +315 | +314 | 1.66×10¹⁷ |
| 900 | 3×10²⁰ | −0.118 | +212 | +256 | +305 | +217 | +216 | 4.73×10¹⁷ |
| 900 | 10²¹ | −0.005 | +93 | +155 | +214 | +101 | +97 | 1.28×10¹⁸ |

With four different tenths of the k-points left out of the fit, the mean S at 300 K and 10¹⁹ holes per cm³ is +487.3, +487.4, +487.3 and +487.3.

With electrons, BoltzTraP2's sums give the following, with S in μV/K:

| T (K) | Net doping per cm³ | Fermi level into the band (eV) | S xx | S yy | S zz | Mean S | Mean S in the second model | σ/τ (S/(m s)) |
| --- | --- | --- | --- | --- | --- | --- | --- | --- |
| 300 | 10¹⁷ | −0.175 | −762 | −793 | −782 | −784 | −709 | 1.11×10¹⁵ |
| 300 | 3×10¹⁷ | −0.147 | −668 | −698 | −688 | −689 | −614 | 3.34×10¹⁵ |
| 300 | 10¹⁸ | −0.115 | −564 | −595 | −584 | −585 | −511 | 1.11×10¹⁶ |
| 300 | 3×10¹⁸ | −0.087 | −470 | −500 | −489 | −491 | −416 | 3.33×10¹⁶ |
| 300 | 10¹⁹ | −0.055 | −367 | −398 | −386 | −388 | −313 | 1.10×10¹⁷ |
| 300 | 3×10¹⁹ | −0.025 | −274 | −306 | −293 | −296 | −221 | 3.22×10¹⁷ |
| 300 | 10²⁰ | +0.011 | −178 | −212 | −195 | −200 | −124 | 9.93×10¹⁷ |
| 300 | 3×10²⁰ | +0.049 | −103 | −138 | −111 | −123 | −43 | 2.44×10¹⁸ |
| 300 | 10²¹ | +0.104 | −43 | −58 | −23 | −44 | +13 | 4.92×10¹⁸ |
| 600 | 10¹⁷ | −0.425 | −860 | −878 | −857 | −867 | −806 | 5.66×10¹⁴ |
| 600 | 3×10¹⁷ | −0.368 | −766 | −784 | −762 | −773 | −712 | 1.70×10¹⁵ |
| 600 | 10¹⁸ | −0.305 | −662 | −680 | −658 | −669 | −608 | 5.65×10¹⁵ |
| 600 | 3×10¹⁸ | −0.249 | −567 | −585 | −564 | −574 | −513 | 1.69×10¹⁶ |
| 600 | 10¹⁹ | −0.186 | −464 | −482 | −460 | −471 | −410 | 5.62×10¹⁶ |
| 600 | 3×10¹⁹ | −0.129 | −370 | −387 | −366 | −376 | −315 | 1.67×10¹⁷ |
| 600 | 10²⁰ | −0.064 | −268 | −285 | −263 | −274 | −213 | 5.33×10¹⁷ |
| 600 | 3×10²⁰ | −0.001 | −180 | −193 | −170 | −182 | −123 | 1.43×10¹⁸ |
| 600 | 10²¹ | +0.081 | −94 | −93 | −69 | −83 | −35 | 3.39×10¹⁸ |
| 900 | 10¹⁷ | −0.694 | −912 | −915 | −897 | −906 | −859 | 3.61×10¹⁴ |
| 900 | 3×10¹⁷ | −0.609 | −817 | −821 | −802 | −811 | −764 | 1.08×10¹⁵ |
| 900 | 10¹⁸ | −0.515 | −713 | −717 | −698 | −708 | −661 | 3.61×10¹⁵ |
| 900 | 3×10¹⁸ | −0.430 | −619 | −622 | −603 | −613 | −566 | 1.08×10¹⁶ |
| 900 | 10¹⁹ | −0.336 | −515 | −518 | −500 | −509 | −462 | 3.60×10¹⁶ |
| 900 | 3×10¹⁹ | −0.251 | −421 | −424 | −405 | −415 | −368 | 1.07×10¹⁷ |
| 900 | 10²⁰ | −0.155 | −318 | −320 | −302 | −311 | −265 | 3.47×10¹⁷ |
| 900 | 3×10²⁰ | −0.065 | −226 | −226 | −207 | −217 | −172 | 9.66×10¹⁷ |
| 900 | 10²¹ | +0.048 | −131 | −123 | −105 | −115 | −76 | 2.52×10¹⁸ |

With four different tenths of the k-points left out of the fit, the mean S at 300 K and 10¹⁹ electrons per cm³ is −387.6, −386.0, −387.1 and −385.4.

### With calculated scattering

The power factor S²σ needs the time between collisions, which the calculation of the mobility gave state by state. The figure of merit is zT = S²σT/(κₑ + κₗ), where κₑ is the heat that the carriers conduct and κₗ the lattice's. The means are for grains side by side, which is the most that a polycrystal can conduct. In their Seebeck coefficient each direction counts by its conductivity, whereas AMSET's printout, shown with the mobility, has the plain mean. By convention here, the highest power factor is sought only where the Seebeck coefficient is at least 100 μV/K in size, and the highest zT at any doping. L = κₑ/σT is the Lorenz number, which tends to π²k²/3e² in a metal. The lattice's conductivity is the polymorph's mean from its phonons in the learned potential, with that calculation's limits, which grow when it is hot: 0.75 W/(m K) at 300 K, 0.74 W/(m K) at 600 K and 0.75 W/(m K) at 900 K.

With electrons at 300 K, the tensors that AMSET returned give:

| Electrons per cm³ | σ (S/cm) | S (μV/K) | S²σ (μW/(cm K²)) | κₑ (W/(m K)) | L (10⁻⁸ V²/K²) | zT |
| --- | --- | --- | --- | --- | --- | --- |
| 3×10¹⁷ | 0.0951 | −637 | 0.0386 | 2.87×10⁻⁵ | 1.00 | 0.0015 |
| 10¹⁸ | 0.304 | −536 | 0.0873 | 9.25×10⁻⁵ | 1.01 | 0.0035 |
| 3×10¹⁸ | 0.862 | −444 | 0.170 | 2.66×10⁻⁴ | 1.03 | 0.0068 |
| 10¹⁹ | 2.65 | −344 | 0.313 | 8.34×10⁻⁴ | 1.05 | 0.013 |
| 3×10¹⁹ | 7.25 | −252 | 0.462 | 0.00234 | 1.08 | 0.018 |
| 10²⁰ | 19.8 | −160 | 0.507 | 0.00673 | 1.14 | 0.020 |
| 3×10²⁰ | 39.7 | −92 | 0.335 | 0.0144 | 1.21 | 0.013 |
| 10²¹ | 60.0 | −30 | 0.0541 | 0.0244 | 1.35 | 0.0021 |

The power factor peaks, between those rows, at 0.519 μW/(cm K²), with 7.2×10¹⁹ electrons per cm³ and S = −184 μV/K. The coarser mesh gives 0.531. The figure of merit peaks, between those rows, at 0.0207, with 7.2×10¹⁹ electrons per cm³ and S = −184 μV/K. The coarser mesh gives 0.0212. The best row has zT = 5.07×10⁻⁵ W/(m K²) × 300 K / (0.00673 + 0.748) W/(m K) = 0.020.

With electrons at 600 K, the tensors that AMSET returned give:

| Electrons per cm³ | σ (S/cm) | S (μV/K) | S²σ (μW/(cm K²)) | κₑ (W/(m K)) | L (10⁻⁸ V²/K²) | zT |
| --- | --- | --- | --- | --- | --- | --- |
| 3×10¹⁷ | 0.0161 | −747 | 0.00898 | 7.55×10⁻⁶ | 0.78 | 7.3×10⁻⁴ |
| 10¹⁸ | 0.0529 | −644 | 0.0219 | 2.45×10⁻⁵ | 0.77 | 0.0018 |
| 3×10¹⁸ | 0.155 | −550 | 0.0469 | 7.16×10⁻⁵ | 0.77 | 0.0038 |
| 10¹⁹ | 0.495 | −447 | 0.0991 | 2.29×10⁻⁴ | 0.77 | 0.0081 |
| 3×10¹⁹ | 1.40 | −354 | 0.176 | 6.55×10⁻⁴ | 0.78 | 0.014 |
| 10²⁰ | 4.26 | −252 | 0.270 | 0.00205 | 0.80 | 0.022 |
| 3×10²⁰ | 10.6 | −162 | 0.280 | 0.00556 | 0.87 | 0.023 |
| 10²¹ | 21.9 | −73 | 0.118 | 0.0146 | 1.11 | 0.0094 |

The power factor peaks, between those rows, at 0.294 μW/(cm K²), with 2.0×10²⁰ electrons per cm³ and S = −195 μV/K. The coarser mesh gives 0.298. The figure of merit peaks, between those rows, at 0.0238, with 2.0×10²⁰ electrons per cm³ and S = −195 μV/K. The coarser mesh gives 0.0242. The best row has zT = 2.80×10⁻⁵ W/(m K²) × 600 K / (0.00556 + 0.737) W/(m K) = 0.023.

With electrons at 900 K, the tensors that AMSET returned give:

| Electrons per cm³ | σ (S/cm) | S (μV/K) | S²σ (μW/(cm K²)) | κₑ (W/(m K)) | L (10⁻⁸ V²/K²) | zT |
| --- | --- | --- | --- | --- | --- | --- |
| 3×10¹⁷ | 0.00620 | −795 | 0.00392 | 4.28×10⁻⁶ | 0.77 | 4.7×10⁻⁴ |
| 10¹⁸ | 0.0204 | −692 | 0.00979 | 1.37×10⁻⁵ | 0.74 | 0.0012 |
| 3×10¹⁸ | 0.0604 | −597 | 0.0216 | 4.01×10⁻⁵ | 0.74 | 0.0026 |
| 10¹⁹ | 0.195 | −494 | 0.0477 | 1.30×10⁻⁴ | 0.74 | 0.0057 |
| 3×10¹⁹ | 0.561 | −400 | 0.0898 | 3.74×10⁻⁴ | 0.74 | 0.011 |
| 10²⁰ | 1.74 | −297 | 0.153 | 0.00119 | 0.76 | 0.018 |
| 3×10²⁰ | 4.63 | −204 | 0.192 | 0.00341 | 0.82 | 0.023 |
| 10²¹ | 11.2 | −107 | 0.128 | 0.0103 | 1.03 | 0.015 |

The power factor peaks, between those rows, at 0.192 μW/(cm K²), with 3.0×10²⁰ electrons per cm³ and S = −205 μV/K. The coarser mesh gives 0.194. The figure of merit peaks, between those rows, at 0.0229, with 3.0×10²⁰ electrons per cm³ and S = −205 μV/K. The coarser mesh gives 0.0230. The best row has zT = 1.92×10⁻⁵ W/(m K²) × 900 K / (0.00341 + 0.752) W/(m K) = 0.023.

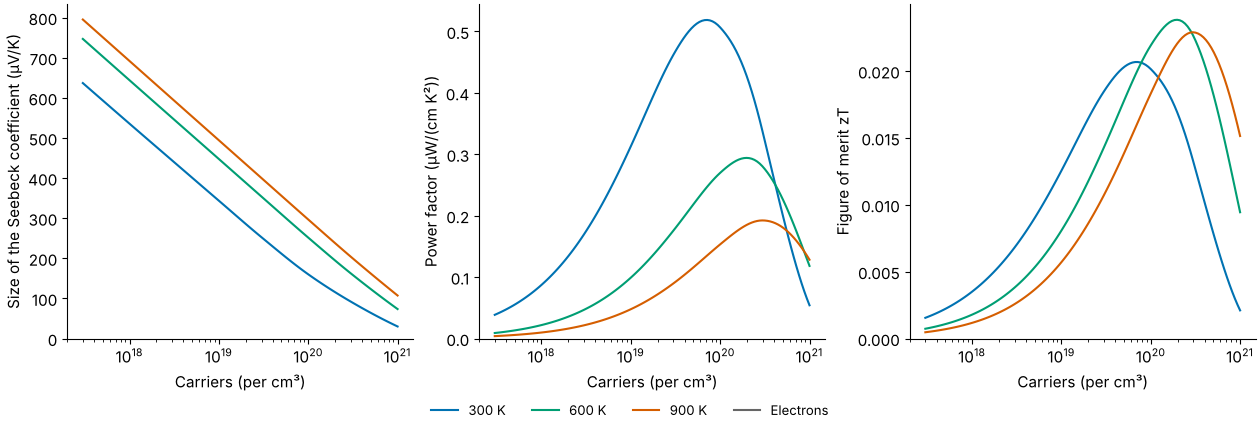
The Seebeck coefficient, power factor and figure of merit of Sr4Cu8Si5Se3O24 (S12) against doping, for grains side by side, with calculated scattering rates. Each curve ends at 10²¹ per cm³, or sooner where the Fermi level lies too deep in the band for these sums. The free path is too short for the Boltzmann equation for electrons at 300, 600 and 900 K.

### Limits

The error bar on a Seebeck coefficient from the bands alone is its largest change when a tenth of the k-points is left out of the fit. An error bar on a value with calculated scattering is its change on a coarser mesh. That covers the sampling alone, and not the functional or the model. The electrons' coupling to polar phonons is α = 4.9, and AMSET's rates are only of the first order in it, so their mobility from the Boltzmann equation is rough. Along [2 1 −1] the electrons' mass is over 3, so their motion that way would be by hopping, and band transport's values along it aren't to be believed. At 300, 600 and 900 K the electrons' free path is no more than an atomic spacing, so the Boltzmann equation fails there, with all that rests on it. Spin–orbit coupling is left out of S12, though heavy elements make up much of a band edge in the run that relaxed the cell, so that side's mass is uncertain. No power factor is given for holes. The holes' conductivity mass is over 3 electron masses, so they would go only about an atomic spacing between collisions, and band transport doesn't describe them. The holes are so heavy that they may hop, and the Seebeck coefficient of a band then doesn't apply. The error bar on zT also has that of the lattice's conductivity, 25% at 300 K and taken as the same share when hot, added in quadrature. A power factor is only as good as the mobility, whose limits it shares, and so is zT. The bands are taken as rigid, and as they are at 0 K. Whether the crystal can be doped so far, or survives these temperatures, isn't decided here.
